# The electronic structure of Fe5Ni4O2F14, state by state (part 1 of 3)

The nominal charges in Fe5Ni4O2F14 are Fe +2, Ni +2, O -2 and F -1. A search with a learned interatomic potential found its low states, of which a few were chosen to stand for the rest. The states were relaxed in DFT (VASP 6.6.1, r²SCAN+rVV10, PAW, a cutoff of 600 eV, no spin-orbit coupling and no U), keeping their symmetry. They were picked by the potential's energies, as the lowest states of the close polymorphs and of some unlike ones, with samples of the orderings, so some low states are left out. The relaxations used a coarser k-mesh than the final energies and bands. Spins started parallel, so other magnetic orders weren't tried here. A structure is given by its space group, its conventional cell in Å and degrees, and one atom of each site, with its Wyckoff position and fractional coordinates. Wave vectors and meshes refer to the primitive cell that was calculated, which isn't always the one printed. An atom's neighbours are those within 1.2 times the distance of its nearest, with each distance scaled by the two atoms' covalent radii, and any within the sum of those radii.

F1-1, one ordering of polymorph F1, has 25 atoms in the cell that was calculated.
Its relaxation, from the learned potential's structure, with the volume in Å³/atom, the pressure in GPa, the largest force in eV/Å and the energy in meV/atom above the last step's:
11.389 +0.29 0.178 +0.71
11.373 +0.01 0.044 -0.03
11.382 +0.26 0.021 -0.02
11.403 -0.06 0.017 0.00
Relaxed:
C2/m; a 36.982, b 3.102, c 4.973, α 90.0, β 92.0, γ 90.0
Fe 4i 0.063 0.500 0.016
Fe 4i 0.374 0.500 0.468
Fe 2c 0.000 0.000 0.500
Ni 4i 0.253 0.000 0.239
Ni 4i 0.186 0.500 0.048
O 4i 0.219 0.000 0.928
F 4i 0.347 0.000 0.276
F 4i 0.410 0.500 0.174
F 4i 0.278 0.000 0.609
F 4i 0.158 0.000 0.217
F 4i 0.035 0.000 0.205
F 4i 0.473 0.000 0.297
F 4i 0.402 0.000 0.668
Fe has 6 F at 1.99–2.10 Å; Ni has 6 O/F at 1.98–2.13 Å.
By those neighbours, the Fe polyhedra share corners and edges with one another and form sheets; the Ni polyhedra share corners and edges with one another and form sheets. All the bonds between cations and anions together form a three-dimensional network.

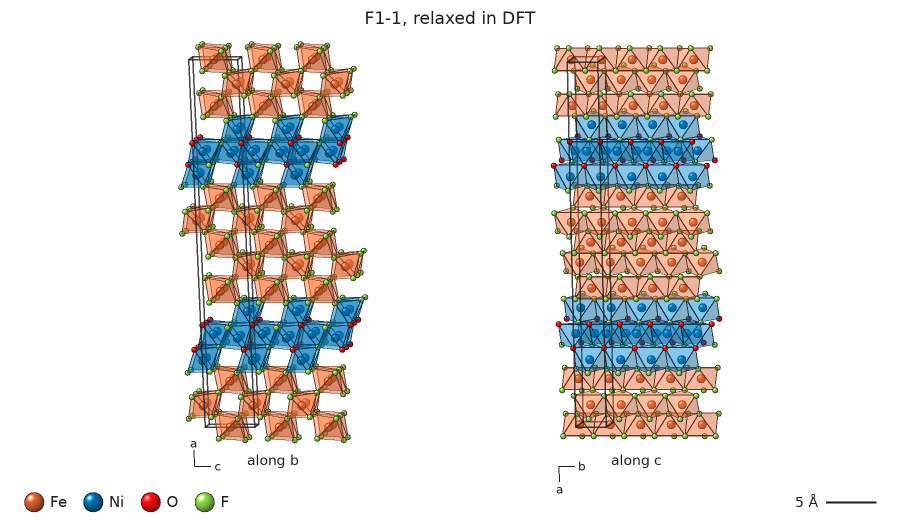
F1-1, relaxed in DFT, seen along b (left) and along c (right), with its conventional cell outlined. Polyhedra are drawn round Fe and Ni.

Volume 11.40 Å³/atom. Energy +7.8 meV/atom above DFT's lowest, where the learned potential had 0.0 above its own lowest of these.
On the final k-mesh, 8×5×2, the largest force is 0.020 eV/Å.
The gap is 0.07 eV, and the smallest direct one 0.33 eV.
The valence top lies at D in the down spin, and is 98% Fe d, 2-fold degenerate or nearly so. Its inverse masses along x, y and z, as a mean over those bands, are 0.00, 0.43 and 0.01 per electron mass.
The conduction bottom lies at k = (0.125, 0.000, 0.500) in the calculated cell's axes in the down spin, and is 92% Ni d and 4% F p. Its inverse masses along x, y and z are 0.02, 0.41 and -0.01 per electron mass.
The net moment's size is 28.00 μB for the 25 atoms, with O 0.28, F 0.10, Fe 3.65 to 3.67 and Ni 1.70 to 1.74 in the atoms' spheres.
The relaxation and the bands in r²SCAN+rVV10 took 7931 s on 16 CPU cores (AMD EPYC).
The bands nearest the valence top, in eV from it, for the up spin:
Γ: -2.30 -2.29 -2.29 -2.27 -2.12 -1.99 -1.96 -1.69 0.97 1.72 1.92 3.51 3.64 5.22 5.41 6.05
C: -2.49 -2.47 -2.43 -2.35 -2.25 -2.21 -2.01 -2.00 6.09 6.10 6.18 6.38 6.40 6.59 6.67 7.30
C_2: -2.49 -2.47 -2.43 -2.35 -2.25 -2.21 -2.01 -2.00 6.09 6.10 6.19 6.38 6.41 6.59 6.67 7.29
Y_2: -2.31 -2.29 -2.27 -2.16 -2.12 -2.01 -1.99 -1.68 1.10 1.30 2.57 2.73 4.47 4.52 5.80 5.99
M_2: -2.38 -2.36 -2.32 -2.32 -2.30 -2.28 -2.22 -1.99 3.39 3.56 3.63 3.72 4.45 4.47 4.63 4.68
D: -2.43 -2.35 -2.32 -2.31 -2.20 -2.17 -1.99 -1.99 5.93 5.95 6.62 6.62 6.81 6.86 6.92 7.20
D_2: -2.43 -2.35 -2.32 -2.31 -2.20 -2.17 -1.99 -1.99 5.93 5.95 6.62 6.62 6.81 6.85 6.92 7.21
A: -2.37 -2.37 -2.33 -2.32 -2.30 -2.28 -2.22 -1.99 3.33 3.50 3.85 3.92 4.06 4.13 4.97 5.05
L_2: -2.43 -2.35 -2.34 -2.29 -2.21 -2.17 -2.00 -1.99 5.94 5.94 6.62 6.63 6.82 6.86 6.93 7.22
V_2: -2.49 -2.47 -2.43 -2.35 -2.25 -2.21 -2.01 -1.99 6.08 6.13 6.22 6.28 6.46 6.53 6.76 7.16
0.5 of the way from Γ to C: -2.56 -2.50 -2.45 -2.42 -2.26 -2.23 -2.04 -1.98 2.77 3.31 3.41 4.79 4.92 6.60 6.72 7.81
0.5 of the way from C_2 to Y_2: -2.55 -2.50 -2.48 -2.39 -2.28 -2.20 -2.07 -1.95 2.87 2.89 3.94 4.05 5.64 5.82 7.35 7.47
0.5 of the way from Y_2 to Γ: -2.32 -2.29 -2.27 -2.21 -2.12 -1.99 -1.98 -1.68 1.02 1.48 2.22 3.11 4.04 4.92 5.65 6.03
0.5 of the way from Γ to M_2: -2.37 -2.33 -2.29 -2.27 -2.18 -2.13 -1.99 -1.96 1.76 2.22 2.79 3.73 4.48 5.16 5.32 5.49
0.5 of the way from M_2 to D: -2.52 -2.45 -2.40 -2.38 -2.31 -2.26 -2.24 -2.14 4.58 4.78 4.79 4.79 5.32 5.42 5.52 5.58
0.5 of the way from D_2 to A: -2.53 -2.44 -2.41 -2.35 -2.32 -2.25 -2.24 -2.14 4.57 4.71 4.95 5.05 5.10 5.13 5.69 5.91
0.5 of the way from A to Γ: -2.33 -2.32 -2.29 -2.27 -2.18 -2.17 -1.99 -1.95 1.73 2.40 2.57 4.02 4.18 5.16 5.47 5.53
0.5 of the way from L_2 to Γ: -2.49 -2.49 -2.45 -2.39 -2.32 -2.15 -2.14 -2.00 3.28 3.69 3.94 5.01 5.30 6.36 6.54 6.57
0.5 of the way from Γ to V_2: -2.55 -2.50 -2.45 -2.41 -2.26 -2.22 -2.04 -1.97 2.76 3.20 3.50 4.61 5.06 6.42 6.87 7.76
The bands nearest the valence top, in eV from it, for the down spin:
Γ: -2.59 -2.26 -2.11 -0.81 -0.73 -0.67 -0.64 -0.63 0.08 0.22 0.28 0.34 1.03 1.04 1.12 1.12
C: -2.77 -2.37 -2.37 -0.06 -0.06 -0.01 -0.01 -0.01 0.36 0.36 0.46 0.47 0.80 0.80 0.85 0.88
C_2: -2.77 -2.37 -2.37 -0.06 -0.06 -0.01 -0.01 -0.01 0.36 0.36 0.46 0.47 0.80 0.80 0.85 0.88
Y_2: -2.59 -2.26 -2.11 -0.81 -0.74 -0.67 -0.64 -0.63 0.08 0.22 0.28 0.34 1.03 1.04 1.14 1.14
M_2: -2.49 -2.28 -2.25 -0.73 -0.71 -0.71 -0.67 -0.67 0.11 0.19 0.39 0.46 0.53 0.97 1.14 1.16
D: -2.77 -2.32 -2.32 -0.05 -0.05 -0.01 0.00 0.00 0.33 0.33 0.44 0.44 0.74 0.75 0.84 0.85
D_2: -2.77 -2.32 -2.32 -0.05 -0.05 -0.01 0.00 0.00 0.33 0.33 0.44 0.44 0.74 0.75 0.84 0.85
A: -2.49 -2.28 -2.25 -0.73 -0.71 -0.71 -0.67 -0.67 0.11 0.19 0.39 0.46 0.53 0.97 1.14 1.16
L_2: -2.78 -2.32 -2.32 -0.05 -0.05 -0.01 0.00 0.00 0.33 0.33 0.44 0.44 0.74 0.75 0.84 0.86
V_2: -2.77 -2.37 -2.37 -0.06 -0.06 -0.01 -0.01 -0.01 0.36 0.36 0.46 0.47 0.80 0.81 0.85 0.88
0.5 of the way from Γ to C: -2.57 -2.36 -2.19 -0.43 -0.40 -0.34 -0.30 -0.30 0.24 0.26 0.38 0.45 0.75 0.94 0.98 1.01
0.5 of the way from C_2 to Y_2: -2.57 -2.36 -2.19 -0.44 -0.41 -0.35 -0.31 -0.31 0.23 0.26 0.38 0.45 0.76 0.95 0.99 0.99
0.5 of the way from Y_2 to Γ: -2.59 -2.26 -2.11 -0.81 -0.74 -0.67 -0.64 -0.63 0.08 0.22 0.28 0.34 1.03 1.04 1.13 1.13
0.5 of the way from Γ to M_2: -2.53 -2.26 -2.20 -0.76 -0.74 -0.70 -0.66 -0.64 0.09 0.21 0.26 0.43 0.77 1.11 1.13 1.13
0.5 of the way from M_2 to D: -2.52 -2.37 -2.23 -0.40 -0.39 -0.36 -0.33 -0.33 0.20 0.21 0.55 0.57 0.68 0.82 0.96 0.97
0.5 of the way from D_2 to A: -2.52 -2.37 -2.23 -0.39 -0.39 -0.35 -0.33 -0.32 0.20 0.22 0.55 0.57 0.68 0.82 0.96 0.98
0.5 of the way from A to Γ: -2.53 -2.26 -2.20 -0.76 -0.74 -0.70 -0.66 -0.64 0.09 0.21 0.26 0.43 0.77 1.11 1.14 1.14
0.5 of the way from L_2 to Γ: -2.53 -2.36 -2.21 -0.41 -0.40 -0.36 -0.32 -0.30 0.22 0.26 0.41 0.51 0.65 0.92 0.94 0.97
0.5 of the way from Γ to V_2: -2.57 -2.36 -2.19 -0.44 -0.40 -0.35 -0.31 -0.30 0.23 0.26 0.38 0.45 0.75 0.94 0.98 1.01
The density of states per eV and atom, smeared by 0.1 eV, against the energy in eV from the valence top. An orbital's share counts only what lies in the atoms' spheres. Energies with no states are left out. Columns: total, O p, F p, Fe d, Ni d, up, down.
-8.0: 1.21 0.02 0.76 0.06 0.07 0.63 0.58
-7.8: 1.10 0.02 0.71 0.07 0.05 0.65 0.45
-7.6: 1.16 0.02 0.77 0.06 0.04 0.65 0.51
-7.4: 1.21 0.03 0.82 0.05 0.05 0.50 0.71
-7.2: 1.28 0.03 0.88 0.05 0.05 0.37 0.91
-7.0: 1.00 0.04 0.67 0.04 0.04 0.34 0.66
-6.8: 0.95 0.06 0.59 0.04 0.06 0.53 0.42
-6.6: 0.94 0.07 0.58 0.04 0.06 0.57 0.37
-6.4: 1.03 0.07 0.68 0.03 0.06 0.57 0.46
-6.2: 1.22 0.07 0.83 0.02 0.07 0.56 0.65
-6.0: 0.99 0.07 0.68 0.01 0.06 0.34 0.65
-5.8: 0.52 0.04 0.35 0.00 0.03 0.14 0.39
-5.6: 0.22 0.05 0.10 0.00 0.03 0.04 0.18
-5.4: 0.20 0.08 0.04 0.00 0.03 0.01 0.19
-5.2: 0.24 0.10 0.04 0.00 0.04 0.00 0.24
-5.0: 0.15 0.07 0.02 0.00 0.03 0.00 0.15
-4.8: 0.21 0.05 0.02 0.01 0.09 0.10 0.11
-4.6: 0.54 0.01 0.04 0.13 0.31 0.51 0.03
-4.4: 0.85 0.01 0.05 0.36 0.37 0.85 0.00
-4.2: 0.97 0.00 0.07 0.42 0.40 0.97 0.00
-4.0: 0.94 0.00 0.10 0.36 0.42 0.94 0.00
-3.8: 1.05 0.00 0.11 0.35 0.52 1.01 0.04
-3.6: 0.60 0.01 0.05 0.14 0.37 0.51 0.09
-3.4: 0.58 0.02 0.04 0.21 0.26 0.40 0.18
-3.2: 0.73 0.04 0.05 0.27 0.31 0.52 0.21
-3.0: 1.02 0.05 0.06 0.21 0.62 0.42 0.60
-2.8: 0.95 0.05 0.05 0.19 0.59 0.39 0.57
-2.6: 0.99 0.07 0.07 0.44 0.33 0.71 0.28
-2.4: 1.05 0.08 0.12 0.51 0.27 0.83 0.22
-2.2: 0.72 0.08 0.09 0.27 0.23 0.52 0.20
-2.0: 0.28 0.03 0.06 0.14 0.05 0.26 0.02
-1.8: 0.05 0.00 0.01 0.03 0.00 0.05 0.00
-1.6: 0.01 0.00 0.00 0.00 0.00 0.01 0.00
-0.8: 0.09 0.00 0.00 0.07 0.00 0.00 0.09
-0.6: 0.26 0.00 0.01 0.21 0.00 0.00 0.26
-0.4: 0.22 0.00 0.01 0.18 0.00 0.00 0.22
-0.2: 0.24 0.00 0.01 0.21 0.00 0.00 0.24
0.0: 0.25 0.00 0.01 0.17 0.05 0.00 0.25
0.2: 0.25 0.00 0.01 0.02 0.20 0.00 0.25
0.4: 0.37 0.01 0.01 0.02 0.31 0.00 0.37
0.6: 0.22 0.01 0.01 0.02 0.17 0.00 0.22
0.8: 0.32 0.01 0.01 0.18 0.09 0.00 0.32
1.0: 0.73 0.01 0.02 0.46 0.15 0.00 0.72
1.2: 0.93 0.01 0.04 0.66 0.13 0.00 0.93
1.4: 0.61 0.02 0.03 0.39 0.11 0.01 0.60
1.6: 0.27 0.01 0.01 0.15 0.06 0.01 0.25
1.8: 0.25 0.01 0.02 0.17 0.02 0.01 0.24
2.0: 0.37 0.00 0.03 0.28 0.01 0.02 0.35
2.2: 0.24 0.00 0.02 0.17 0.00 0.02 0.22
2.4: 0.08 0.00 0.01 0.05 0.00 0.01 0.07
2.6: 0.04 0.00 0.00 0.01 0.00 0.02 0.03
2.8: 0.05 0.00 0.00 0.01 0.00 0.03 0.02
3.0: 0.14 0.00 0.01 0.08 0.00 0.03 0.11
3.2: 0.60 0.00 0.04 0.44 0.00 0.05 0.55
3.4: 0.40 0.00 0.03 0.29 0.00 0.03 0.36
3.6: 0.08 0.00 0.01 0.03 0.00 0.03 0.05
3.8: 0.09 0.00 0.01 0.01 0.00 0.03 0.05
4.0: 0.08 0.00 0.01 0.00 0.00 0.04 0.03
4.2: 0.09 0.00 0.01 0.00 0.00 0.05 0.04
4.4: 0.09 0.00 0.01 0.00 0.00 0.06 0.03
4.6: 0.12 0.01 0.02 0.00 0.00 0.08 0.04
4.8: 0.12 0.01 0.02 0.00 0.00 0.08 0.05
5.0: 0.12 0.00 0.02 0.00 0.00 0.07 0.05
5.2: 0.16 0.01 0.02 0.00 0.00 0.08 0.08
5.4: 0.14 0.00 0.02 0.00 0.00 0.08 0.06
5.6: 0.16 0.00 0.02 0.00 0.00 0.08 0.08
5.8: 0.18 0.01 0.03 0.00 0.00 0.10 0.09
6.0: 0.17 0.01 0.02 0.00 0.00 0.10 0.07
6.2: 0.18 0.01 0.03 0.00 0.00 0.10 0.08
6.4: 0.25 0.01 0.03 0.00 0.00 0.14 0.11
6.6: 0.25 0.01 0.03 0.00 0.00 0.14 0.10
6.8: 0.26 0.01 0.03 0.00 0.00 0.15 0.11
7.0: 0.22 0.01 0.03 0.00 0.00 0.10 0.12
7.2: 0.25 0.01 0.03 0.00 0.00 0.13 0.12
7.4: 0.24 0.01 0.03 0.00 0.00 0.11 0.13
7.6: 0.29 0.01 0.04 0.00 0.00 0.16 0.13
7.8: 0.31 0.01 0.04 0.00 0.00 0.17 0.15
8.0: 0.27 0.01 0.03 0.00 0.00 0.15 0.12
8.2: 0.29 0.01 0.04 0.00 0.00 0.16 0.13
8.4: 0.29 0.01 0.04 0.00 0.00 0.15 0.15
8.6: 0.29 0.01 0.04 0.00 0.00 0.12 0.17
8.8: 0.24 0.01 0.03 0.00 0.00 0.12 0.12
9.0: 0.24 0.01 0.03 0.00 0.00 0.11 0.13
9.2: 0.22 0.01 0.03 0.00 0.00 0.09 0.13
9.4: 0.24 0.01 0.04 0.00 0.00 0.10 0.14
9.6: 0.28 0.01 0.04 0.00 0.00 0.16 0.11
9.8: 0.32 0.01 0.05 0.00 0.00 0.20 0.12

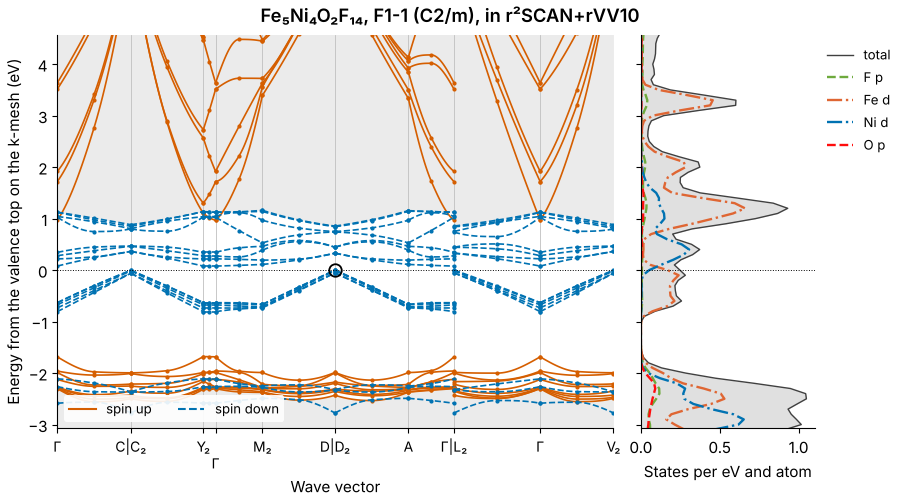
Bands and density of states of F1-1, in its cell of 25 atoms. The gap is 0.07 eV and indirect. The valence top lies at D with most weight on Fe d, and the conduction bottom at k = (0.12, 0.00, 0.50) in the calculated cell's axes with most on Ni d. Dots are calculated levels and lines join them in order of energy; only 16 bands round the valence top were kept for each spin, and any others lie in the grey areas. A ring marks the valence top.

F1-10, an ordering of polymorph F1, has 50 atoms in the cell that was calculated.
Its relaxation, from the learned potential's structure, with the volume in Å³/atom, the pressure in GPa, the largest force in eV/Å and the energy in meV/atom above the last step's:
11.398 +0.31 0.182 +0.90
11.377 -0.14 0.052 +0.09
11.386 -0.13 0.032 0.00
Relaxed:
P1; a 5.840, b 5.858, c 18.587, α 94.4, β 91.5, γ 115.9
Fe 0.277 0.288 0.123
Fe 0.715 0.706 0.878
Fe 0.185 0.664 0.755
Fe 0.669 0.637 0.631
Fe 0.805 0.329 0.249
Fe 0.777 0.788 0.123
Fe 0.214 0.205 0.878
Fe 0.169 0.138 0.632
Fe 0.304 0.830 0.249
Fe 0.746 0.248 0.000
Ni 0.022 0.255 0.504
Ni 0.331 0.370 0.369
Ni 0.009 0.762 0.492
Ni 0.247 0.747 0.000
Ni 0.523 0.755 0.504
Ni 0.830 0.870 0.369
Ni 0.684 0.165 0.755
Ni 0.509 0.262 0.492
O 0.660 0.579 0.436
O 0.368 0.440 0.561
O 0.160 0.079 0.435
O 0.869 0.940 0.561
F 0.996 0.303 0.700
F 0.354 0.533 0.823
F 0.853 0.453 0.554
F 0.980 0.188 0.315
F 0.915 0.118 0.069
F 0.086 0.396 0.947
F 0.008 0.800 0.688
F 0.973 0.689 0.303
F 0.641 0.455 0.176
F 0.076 0.875 0.930
F 0.844 0.516 0.808
F 0.178 0.563 0.440
F 0.141 0.464 0.194
F 0.926 0.618 0.054
F 0.519 0.820 0.701
F 0.854 0.036 0.825
F 0.354 0.953 0.554
F 0.480 0.689 0.315
F 0.417 0.616 0.070
F 0.568 0.877 0.947
F 0.505 0.301 0.687
F 0.474 0.190 0.303
F 0.138 0.960 0.178
F 0.575 0.378 0.933
F 0.363 0.034 0.808
F 0.678 0.063 0.440
F 0.640 0.963 0.194
F 0.405 0.097 0.054
Fe has 6 O/F at 1.98–2.29 Å; Ni has 6 O/F at 1.98–2.13 Å.
By those neighbours, the Fe polyhedra share corners and edges with one another and form sheets; the Ni polyhedra share corners and edges with one another and form isolated groups and sheets. All the bonds between cations and anions together form a three-dimensional network.

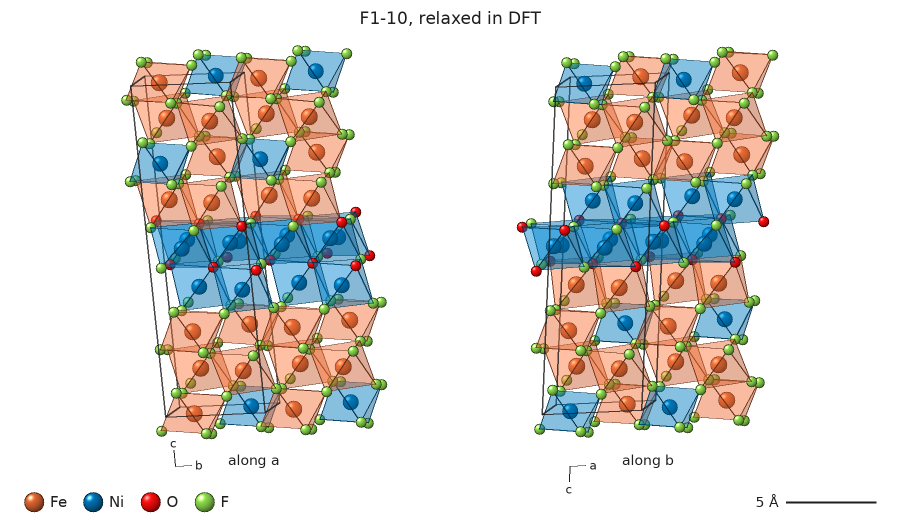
F1-10, relaxed in DFT, seen along a (left) and along b (right), with its conventional cell outlined. Polyhedra are drawn round Fe and Ni.

Volume 11.39 Å³/atom. Energy +5.1 meV/atom above DFT's lowest, where the learned potential had +1.1 above its own lowest of these.
On the final k-mesh, 5×5×2, the largest force is 0.035 eV/Å.
The gap is 0.16 eV, and the smallest direct one 0.19 eV.
The valence top lies at k = (0.000, 0.000, 0.000) in the calculated cell's axes in the down spin, and is 98% Fe d. Its inverse masses along x, y and z are 0.12, 0.30 and 0.00 per electron mass.
The conduction bottom lies at k = (0.400, 0.400, 0.000) in the calculated cell's axes in the down spin, and is 91% Ni d, 4% F p and 4% Fe d. Its inverse masses along x, y and z are 0.08, 0.19 and 0.00 per electron mass.
The net moment's size is 56.00 μB for the 50 atoms, with O 0.28 to 0.29, F 0.10 to 0.11, Fe 3.62 to 3.67 and Ni 1.70 to 1.76 in the atoms' spheres.
The relaxation and the bands in r²SCAN+rVV10 took 21550 s on 16 CPU cores (AMD EPYC).
The density of states per eV and atom, smeared by 0.1 eV, against the energy in eV from the valence top. An orbital's share counts only what lies in the atoms' spheres. Energies with no states are left out. Columns: total, O p, F p, Fe d, Ni d, up, down.
-8.0: 1.21 0.03 0.75 0.07 0.07 0.65 0.55
-7.8: 1.13 0.02 0.73 0.07 0.05 0.66 0.47
-7.6: 1.11 0.03 0.73 0.05 0.05 0.63 0.47
-7.4: 1.22 0.03 0.82 0.05 0.05 0.53 0.70
-7.2: 1.25 0.04 0.86 0.05 0.05 0.39 0.87
-7.0: 1.10 0.05 0.74 0.04 0.05 0.37 0.73
-6.8: 0.95 0.06 0.59 0.04 0.05 0.48 0.46
-6.6: 0.94 0.07 0.59 0.04 0.05 0.57 0.37
-6.4: 1.02 0.07 0.66 0.04 0.06 0.57 0.45
-6.2: 1.17 0.07 0.81 0.03 0.05 0.54 0.64
-6.0: 1.01 0.07 0.69 0.02 0.05 0.37 0.63
-5.8: 0.61 0.05 0.40 0.01 0.03 0.17 0.43
-5.6: 0.27 0.06 0.13 0.00 0.02 0.04 0.23
-5.4: 0.15 0.06 0.03 0.00 0.02 0.01 0.14
-5.2: 0.24 0.11 0.03 0.00 0.04 0.00 0.24
-5.0: 0.18 0.08 0.02 0.01 0.03 0.01 0.17
-4.8: 0.19 0.05 0.02 0.03 0.06 0.08 0.11
-4.6: 0.37 0.01 0.02 0.13 0.18 0.35 0.02
-4.4: 0.82 0.00 0.05 0.40 0.30 0.82 0.00
-4.2: 0.98 0.01 0.08 0.42 0.41 0.98 0.00
-4.0: 1.08 0.01 0.10 0.39 0.51 1.08 0.00
-3.8: 1.01 0.01 0.11 0.31 0.53 1.00 0.01
-3.6: 0.78 0.01 0.08 0.16 0.48 0.73 0.05
-3.4: 0.43 0.02 0.03 0.13 0.22 0.33 0.10
-3.2: 0.63 0.03 0.04 0.21 0.29 0.41 0.22
-3.0: 1.12 0.05 0.07 0.28 0.64 0.52 0.61
-2.8: 1.26 0.05 0.08 0.26 0.78 0.45 0.81
-2.6: 0.86 0.05 0.07 0.41 0.27 0.62 0.24
-2.4: 0.95 0.07 0.10 0.47 0.24 0.74 0.21
-2.2: 0.64 0.06 0.10 0.29 0.16 0.50 0.14
-2.0: 0.28 0.04 0.05 0.13 0.05 0.27 0.01
-1.8: 0.09 0.02 0.01 0.04 0.01 0.09 0.00
-1.6: 0.02 0.00 0.00 0.01 0.00 0.02 0.00
-0.8: 0.03 0.00 0.00 0.02 0.00 0.00 0.03
-0.6: 0.22 0.00 0.01 0.18 0.01 0.00 0.22
-0.4: 0.41 0.00 0.01 0.34 0.01 0.00 0.41
-0.2: 0.21 0.00 0.01 0.18 0.00 0.00 0.21
0.0: 0.14 0.00 0.00 0.11 0.01 0.00 0.14
0.2: 0.15 0.00 0.01 0.01 0.11 0.00 0.15
0.4: 0.30 0.00 0.01 0.03 0.23 0.00 0.30
0.6: 0.36 0.01 0.01 0.06 0.25 0.00 0.36
0.8: 0.53 0.01 0.02 0.18 0.27 0.00 0.53
1.0: 0.70 0.01 0.02 0.42 0.17 0.00 0.70
1.2: 0.83 0.01 0.03 0.59 0.11 0.00 0.82
1.4: 0.61 0.01 0.03 0.43 0.07 0.01 0.60
1.6: 0.23 0.01 0.01 0.14 0.04 0.02 0.22
1.8: 0.26 0.01 0.01 0.18 0.02 0.01 0.25
2.0: 0.29 0.00 0.02 0.21 0.01 0.01 0.28
2.2: 0.31 0.01 0.03 0.22 0.01 0.02 0.29
2.4: 0.13 0.00 0.01 0.07 0.00 0.03 0.10
2.6: 0.06 0.00 0.00 0.02 0.00 0.03 0.03
2.8: 0.13 0.00 0.01 0.07 0.00 0.03 0.10
3.0: 0.22 0.00 0.01 0.13 0.00 0.03 0.19
3.2: 0.47 0.00 0.03 0.35 0.00 0.02 0.45
3.4: 0.34 0.00 0.02 0.25 0.00 0.03 0.31
3.6: 0.10 0.00 0.01 0.03 0.00 0.05 0.05
3.8: 0.09 0.00 0.01 0.01 0.00 0.06 0.03
4.0: 0.09 0.00 0.01 0.01 0.00 0.05 0.03
4.2: 0.08 0.00 0.01 0.00 0.00 0.05 0.03
4.4: 0.09 0.00 0.01 0.00 0.00 0.04 0.05
4.6: 0.10 0.00 0.01 0.00 0.00 0.05 0.05
4.8: 0.13 0.01 0.02 0.00 0.00 0.07 0.06
5.0: 0.14 0.01 0.02 0.00 0.00 0.09 0.05
5.2: 0.13 0.00 0.02 0.00 0.00 0.08 0.05
5.4: 0.15 0.01 0.02 0.00 0.00 0.10 0.05
5.6: 0.17 0.01 0.02 0.00 0.00 0.08 0.09
5.8: 0.15 0.01 0.02 0.00 0.00 0.08 0.07
6.0: 0.19 0.01 0.03 0.00 0.00 0.10 0.09
6.2: 0.20 0.01 0.03 0.00 0.00 0.10 0.10
6.4: 0.21 0.01 0.03 0.00 0.00 0.13 0.09
6.6: 0.25 0.01 0.04 0.00 0.00 0.14 0.11
6.8: 0.26 0.01 0.03 0.00 0.00 0.15 0.12
7.0: 0.23 0.01 0.03 0.00 0.00 0.13 0.11
7.2: 0.22 0.01 0.03 0.00 0.00 0.11 0.11
7.4: 0.28 0.01 0.04 0.00 0.00 0.14 0.15
7.6: 0.29 0.01 0.04 0.00 0.00 0.15 0.14
7.8: 0.28 0.01 0.03 0.00 0.00 0.14 0.13
8.0: 0.29 0.01 0.04 0.00 0.00 0.16 0.13
8.2: 0.30 0.01 0.04 0.00 0.00 0.16 0.14
8.4: 0.28 0.01 0.04 0.00 0.00 0.14 0.14
8.6: 0.27 0.01 0.03 0.00 0.00 0.12 0.16
8.8: 0.28 0.01 0.04 0.00 0.00 0.14 0.14
9.0: 0.27 0.01 0.04 0.00 0.00 0.12 0.14
9.2: 0.23 0.01 0.03 0.00 0.00 0.09 0.13
9.4: 0.23 0.01 0.03 0.00 0.00 0.10 0.13
9.6: 0.30 0.01 0.04 0.00 0.00 0.16 0.15
9.8: 0.29 0.01 0.04 0.00 0.00 0.18 0.11
10.0: 0.32 0.01 0.05 0.00 0.00 0.21 0.11
10.2: 0.32 0.01 0.05 0.01 0.00 0.19 0.13

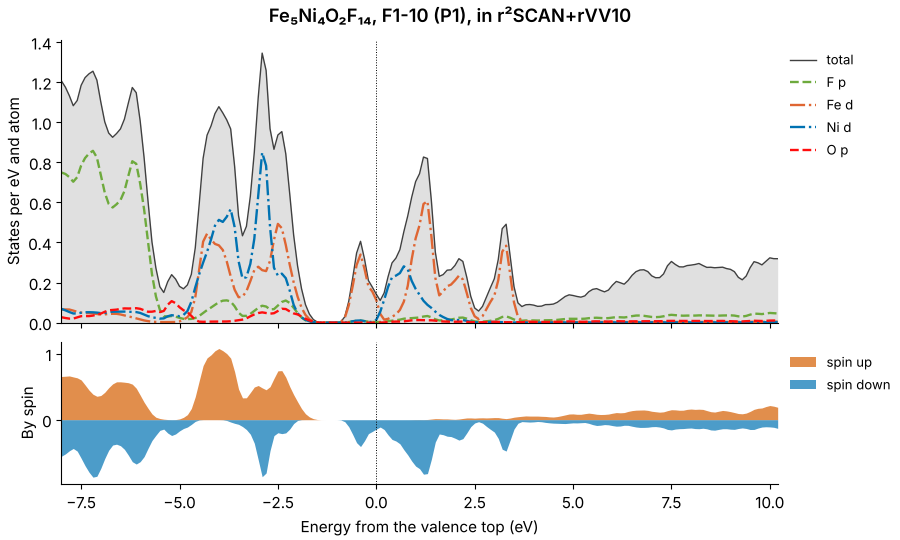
Density of states of F1-10, smeared by 0.1 eV. The gap on the k-mesh is 0.16 eV. The valence top has most weight on Fe d, and the conduction bottom on Ni d. No bands along a path were calculated for this cell of 50 atoms.

F1-169, an ordering of polymorph F1, has 50 atoms in the cell that was calculated.
Its relaxation, from the learned potential's structure, with the volume in Å³/atom, the pressure in GPa, the largest force in eV/Å and the energy in meV/atom above the last step's:
11.509 -0.53 2.944 +76.05
11.470 -0.53 2.527 +57.85
11.470 -0.45 2.528 +57.85
11.424 -0.06 1.941 +35.01
11.396 +0.02 1.464 +18.52
11.394 +0.03 1.018 +9.20
11.394 +0.01 1.310 +10.15
11.362 +0.16 0.537 +1.57
11.372 +0.08 0.483 +1.09
11.367 +0.05 0.281 +0.50
11.367 -0.10 0.086 +0.11
11.372 +0.01 0.075 +0.08
11.367 +0.02 0.058 -0.02
11.364 -0.19 0.021 -0.03
11.344 -0.10 0.031 0.00
Relaxed:
P1; a 5.839, b 5.849, c 18.538, α 94.0, β 91.5, γ 115.9
Fe 0.329 0.363 0.370
Fe 0.277 0.287 0.121
Fe 0.196 0.673 0.755
Fe 0.804 0.329 0.247
Fe 0.249 0.751 0.998
Fe 0.777 0.788 0.121
Fe 0.222 0.213 0.878
Fe 0.697 0.172 0.755
Fe 0.173 0.137 0.631
Fe 0.305 0.827 0.247
Ni 0.006 0.246 0.507
Ni 0.722 0.711 0.878
Ni 0.675 0.635 0.632
Ni 0.994 0.754 0.495
Ni 0.507 0.746 0.506
Ni 0.827 0.866 0.369
Ni 0.494 0.254 0.494
Ni 0.749 0.250 0.998
O 0.649 0.573 0.437
O 0.357 0.431 0.563
O 0.143 0.069 0.439
O 0.851 0.927 0.564
F 0.025 0.316 0.700
F 0.378 0.548 0.824
F 0.834 0.444 0.559
F 0.978 0.185 0.314
F 0.920 0.116 0.067
F 0.068 0.383 0.944
F 0.016 0.808 0.688
F 0.976 0.688 0.303
F 0.636 0.461 0.177
F 0.066 0.879 0.931
F 0.863 0.531 0.810
F 0.160 0.556 0.444
F 0.139 0.461 0.192
F 0.911 0.597 0.053
F 0.525 0.814 0.697
F 0.860 0.023 0.823
F 0.341 0.944 0.557
F 0.486 0.692 0.313
F 0.417 0.618 0.067
F 0.584 0.902 0.945
F 0.525 0.316 0.687
F 0.478 0.183 0.302
F 0.138 0.955 0.175
F 0.580 0.398 0.931
F 0.362 0.038 0.809
F 0.666 0.057 0.442
F 0.640 0.966 0.190
F 0.427 0.120 0.051
Fe has 6 O/F at 1.98–2.23 Å; Ni has 6 O/F at 1.98–2.17 Å.
By those neighbours, the Fe polyhedra share corners and edges with one another and form sheets; the Ni polyhedra share corners and edges with one another and form chains and sheets. All the bonds between cations and anions together form a three-dimensional network.

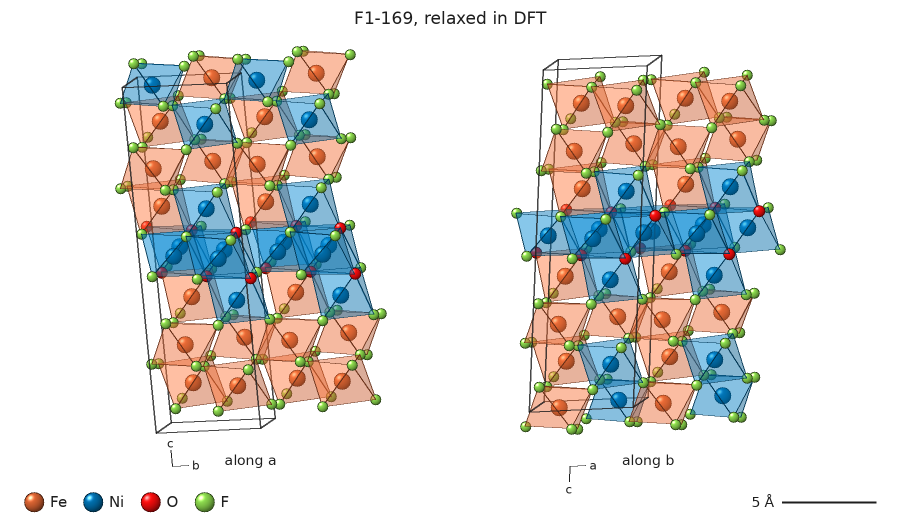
F1-169, relaxed in DFT, seen along a (left) and along b (right), with its conventional cell outlined. Polyhedra are drawn round Fe and Ni.

Volume 11.34 Å³/atom. Energy +6.5 meV/atom above DFT's lowest, where the learned potential had +2.0 above its own lowest of these.
On the final k-mesh, 5×5×2, the largest force is 0.036 eV/Å.
The gap is 0.16 eV, and direct to within 0.005 eV.
The valence top lies at k = (0.000, 0.000, 0.000) in the calculated cell's axes in the down spin, and is 98% Fe d. Its inverse masses along x, y and z are 0.14, 0.33 and 0.00 per electron mass.
The conduction bottom lies at k = (0.200, 0.000, 0.000) in the calculated cell's axes in the down spin, and is 89% Ni d, 4% Fe d and 4% F p. Its inverse masses along x, y and z are 0.05, 0.18 and 0.00 per electron mass.
The net moment's size is 56.00 μB for the 50 atoms, with F 0.10, Ni 1.69 to 1.76, Fe 3.64 to 3.67 and O 0.28 in the atoms' spheres.
The relaxation and the bands in r²SCAN+rVV10 took 9096 s on 60 CPU cores (AMD EPYC), not counting earlier runs of it.
The density of states per eV and atom, smeared by 0.1 eV, against the energy in eV from the valence top. An orbital's share counts only what lies in the atoms' spheres. Energies with no states are left out. Columns: total, F p, Ni d, Fe d, O p, up, down.
-8.0: 1.22 0.76 0.07 0.07 0.03 0.68 0.54
-7.8: 1.13 0.73 0.05 0.06 0.02 0.67 0.46
-7.6: 1.10 0.73 0.05 0.05 0.03 0.60 0.50
-7.4: 1.22 0.82 0.05 0.05 0.03 0.49 0.73
-7.2: 1.24 0.85 0.05 0.04 0.04 0.36 0.88
-7.0: 1.06 0.71 0.05 0.04 0.05 0.38 0.67
-6.8: 0.94 0.58 0.05 0.04 0.06 0.52 0.42
-6.6: 0.95 0.60 0.05 0.04 0.07 0.57 0.38
-6.4: 1.06 0.69 0.06 0.03 0.07 0.56 0.50
-6.2: 1.17 0.80 0.06 0.03 0.07 0.52 0.65
-6.0: 0.94 0.64 0.05 0.02 0.07 0.35 0.59
-5.8: 0.52 0.34 0.03 0.01 0.05 0.14 0.38
-5.6: 0.23 0.10 0.02 0.00 0.06 0.03 0.20
-5.4: 0.16 0.03 0.02 0.00 0.07 0.01 0.16
-5.2: 0.23 0.03 0.04 0.00 0.11 0.00 0.23
-5.0: 0.17 0.02 0.03 0.01 0.07 0.01 0.16
-4.8: 0.21 0.02 0.07 0.04 0.05 0.11 0.10
-4.6: 0.47 0.03 0.19 0.20 0.01 0.46 0.02
-4.4: 0.88 0.06 0.33 0.43 0.00 0.88 0.00
-4.2: 1.01 0.08 0.45 0.41 0.00 1.01 0.00
-4.0: 1.02 0.10 0.49 0.36 0.01 1.02 0.00
-3.8: 0.98 0.11 0.54 0.27 0.01 0.98 0.00
-3.6: 0.64 0.07 0.40 0.13 0.01 0.59 0.05
-3.4: 0.47 0.03 0.25 0.13 0.02 0.33 0.14
-3.2: 0.75 0.05 0.37 0.23 0.03 0.46 0.29
-3.0: 1.22 0.08 0.75 0.25 0.05 0.49 0.73
-2.8: 1.09 0.07 0.58 0.30 0.05 0.52 0.57
-2.6: 0.87 0.07 0.27 0.42 0.05 0.64 0.23
-2.4: 0.91 0.10 0.26 0.42 0.06 0.66 0.25
-2.2: 0.61 0.09 0.15 0.28 0.05 0.48 0.13
-2.0: 0.22 0.04 0.03 0.11 0.03 0.21 0.01
-1.8: 0.13 0.01 0.02 0.05 0.03 0.13 0.00
-1.6: 0.02 0.00 0.00 0.01 0.01 0.02 0.00
-0.8: 0.04 0.00 0.00 0.03 0.00 0.00 0.04
-0.6: 0.23 0.01 0.01 0.19 0.00 0.00 0.23
-0.4: 0.38 0.01 0.01 0.32 0.00 0.00 0.38
-0.2: 0.23 0.01 0.01 0.20 0.00 0.00 0.23
0.0: 0.13 0.00 0.02 0.10 0.00 0.00 0.13
0.2: 0.24 0.01 0.19 0.02 0.00 0.00 0.24
0.4: 0.25 0.01 0.19 0.03 0.00 0.00 0.25
0.6: 0.39 0.02 0.26 0.07 0.01 0.00 0.39
0.8: 0.53 0.02 0.21 0.23 0.01 0.00 0.52
1.0: 0.81 0.03 0.18 0.50 0.01 0.00 0.81
1.2: 0.86 0.03 0.11 0.61 0.01 0.00 0.86
1.4: 0.48 0.02 0.08 0.31 0.02 0.01 0.47
1.6: 0.17 0.01 0.02 0.11 0.00 0.02 0.16
1.8: 0.23 0.01 0.01 0.17 0.00 0.01 0.22
2.0: 0.30 0.02 0.01 0.22 0.00 0.01 0.30
2.2: 0.27 0.02 0.01 0.18 0.01 0.02 0.25
2.4: 0.17 0.01 0.01 0.10 0.01 0.03 0.14
2.6: 0.07 0.01 0.00 0.02 0.00 0.03 0.04
2.8: 0.14 0.01 0.00 0.08 0.00 0.03 0.12
3.0: 0.25 0.01 0.00 0.16 0.00 0.03 0.22
3.2: 0.44 0.03 0.00 0.33 0.00 0.02 0.41
3.4: 0.32 0.02 0.00 0.23 0.00 0.03 0.29
3.6: 0.10 0.01 0.00 0.03 0.00 0.05 0.05
3.8: 0.09 0.01 0.00 0.01 0.00 0.06 0.03
4.0: 0.08 0.01 0.00 0.00 0.00 0.06 0.03
4.2: 0.08 0.01 0.00 0.00 0.00 0.05 0.03
4.4: 0.09 0.01 0.00 0.00 0.00 0.04 0.05
4.6: 0.11 0.01 0.00 0.00 0.00 0.05 0.06
4.8: 0.13 0.02 0.00 0.00 0.01 0.07 0.06
5.0: 0.13 0.02 0.00 0.00 0.01 0.08 0.05
5.2: 0.13 0.02 0.00 0.00 0.00 0.09 0.04
5.4: 0.16 0.02 0.00 0.00 0.01 0.10 0.06
5.6: 0.17 0.02 0.00 0.00 0.01 0.08 0.09
5.8: 0.15 0.02 0.00 0.00 0.01 0.08 0.07
6.0: 0.19 0.03 0.00 0.00 0.01 0.09 0.09
6.2: 0.20 0.03 0.00 0.00 0.01 0.11 0.10
6.4: 0.21 0.03 0.00 0.00 0.01 0.13 0.08
6.6: 0.25 0.03 0.00 0.00 0.01 0.15 0.10
6.8: 0.26 0.03 0.00 0.00 0.01 0.15 0.12
7.0: 0.23 0.03 0.00 0.00 0.01 0.12 0.11
7.2: 0.24 0.03 0.00 0.00 0.01 0.12 0.12
7.4: 0.29 0.04 0.00 0.00 0.01 0.14 0.15
7.6: 0.29 0.04 0.00 0.00 0.01 0.15 0.13
7.8: 0.27 0.03 0.00 0.00 0.01 0.14 0.13
8.0: 0.29 0.04 0.00 0.00 0.01 0.16 0.13
8.2: 0.30 0.04 0.00 0.00 0.01 0.16 0.13
8.4: 0.28 0.04 0.00 0.00 0.01 0.13 0.14
8.6: 0.26 0.03 0.00 0.00 0.01 0.11 0.14
8.8: 0.29 0.04 0.00 0.00 0.01 0.13 0.15
9.0: 0.28 0.04 0.00 0.00 0.01 0.13 0.15
9.2: 0.21 0.03 0.00 0.00 0.01 0.09 0.12
9.4: 0.23 0.03 0.00 0.00 0.01 0.10 0.13
9.6: 0.31 0.05 0.00 0.00 0.01 0.16 0.15
9.8: 0.32 0.05 0.00 0.00 0.01 0.20 0.11
10.0: 0.34 0.05 0.00 0.00 0.01 0.23 0.10
10.2: 0.34 0.05 0.00 0.01 0.01 0.20 0.14
10.4: 0.36 0.05 0.00 0.01 0.01 0.18 0.18
10.6: 0.42 0.06 0.00 0.01 0.01 0.18 0.24
10.8: 0.38 0.05 0.00 0.01 0.01 0.15 0.23
11.0: 0.32 0.04 0.00 0.01 0.01 0.14 0.18
11.2: 0.28 0.03 0.00 0.01 0.01 0.12 0.17
11.4: 0.25 0.03 0.00 0.01 0.01 0.08 0.17
11.6: 0.17 0.02 0.00 0.00 0.00 0.04 0.13
11.8: 0.17 0.02 0.00 0.00 0.00 0.04 0.13
12.0: 0.18 0.02 0.00 0.00 0.00 0.08 0.11
12.2: 0.12 0.01 0.00 0.00 0.00 0.06 0.06

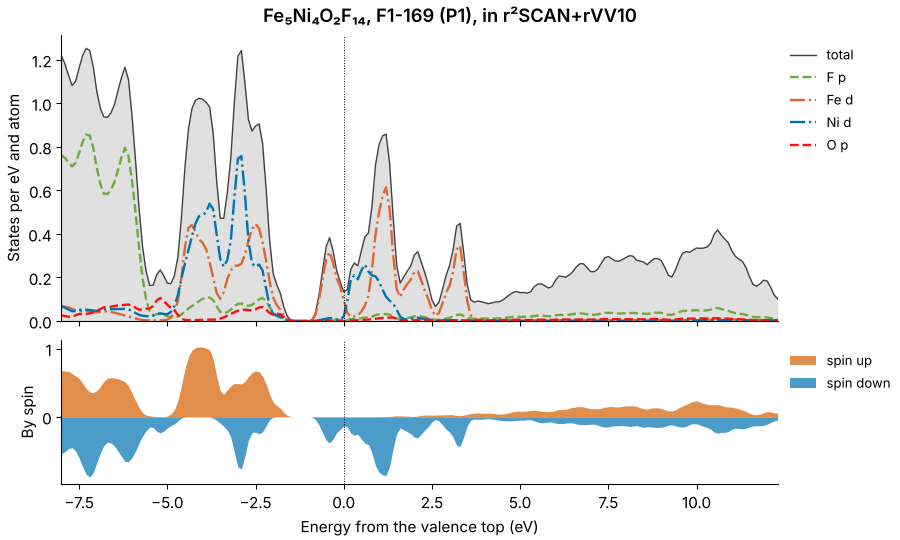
Density of states of F1-169, smeared by 0.1 eV. The gap on the k-mesh is 0.16 eV. The valence top has most weight on Fe d, and the conduction bottom on Ni d. No bands along a path were calculated for this cell of 50 atoms.

F1-420, an ordering of polymorph F1, has 50 atoms in the cell that was calculated.
Its relaxation, from the learned potential's structure, with the volume in Å³/atom, the pressure in GPa, the largest force in eV/Å and the energy in meV/atom above the last step's:
11.509 -0.89 3.142 +78.10
11.465 -0.69 2.836 +61.99
11.429 -0.46 2.589 +52.51
11.384 +0.09 2.018 +33.50
11.365 -0.15 1.545 +22.25
11.363 +0.04 1.181 +13.52
11.364 +0.16 1.488 +9.73
11.365 0.00 0.861 +6.33
11.365 +0.06 0.860 +6.29
11.306 +0.10 0.434 +1.20
11.321 -0.02 0.168 +0.47
11.309 0.00 0.144 +0.15
11.308 +0.06 0.101 +0.04
11.316 +0.24 0.059 +0.01
11.341 -0.21 0.048 +0.06
11.325 -0.13 0.018 0.00
Relaxed:
P1; a 5.854, b 5.854, c 18.373, α 91.1, β 94.1, γ 115.4
Fe 0.637 0.675 0.633
Fe 0.717 0.732 0.878
Fe 0.288 0.279 0.122
Fe 0.327 0.804 0.243
Fe 0.353 0.326 0.372
Fe 0.679 0.206 0.754
Fe 0.256 0.464 0.483
Fe 0.215 0.233 0.878
Fe 0.858 0.814 0.364
Fe 0.750 0.258 0.002
Ni 0.746 0.981 0.496
Ni 0.236 0.988 0.508
Ni 0.253 0.756 0.001
Ni 0.135 0.177 0.633
Ni 0.788 0.780 0.122
Ni 0.825 0.303 0.243
Ni 0.741 0.495 0.510
Ni 0.179 0.707 0.754
O 0.415 0.334 0.562
O 0.581 0.647 0.437
O 0.924 0.842 0.566
O 0.049 0.113 0.435
F 0.687 0.990 0.299
F 0.475 0.639 0.177
F 0.551 0.152 0.444
F 0.825 0.036 0.690
F 0.882 0.091 0.931
F 0.601 0.921 0.055
F 0.193 0.982 0.310
F 0.316 0.026 0.699
F 0.547 0.372 0.824
F 0.104 0.920 0.070
F 0.480 0.143 0.189
F 0.438 0.827 0.558
F 0.527 0.865 0.808
F 0.382 0.080 0.948
F 0.170 0.468 0.299
F 0.957 0.124 0.175
F 0.050 0.643 0.446
F 0.318 0.526 0.687
F 0.391 0.588 0.932
F 0.119 0.434 0.054
F 0.682 0.473 0.312
F 0.839 0.537 0.700
F 0.043 0.878 0.823
F 0.621 0.441 0.068
F 0.962 0.626 0.191
F 0.936 0.317 0.559
F 0.047 0.388 0.809
F 0.907 0.596 0.947
Fe has 6 O/F at 1.98–2.30 Å; Ni has 6 O/F at 1.98–2.13 Å; Fe–Fe contacts of 2.37 Å.
By those neighbours, the Fe polyhedra share corners and edges with one another and form a three-dimensional network; the Ni polyhedra share corners and edges with one another and form sheets. All the bonds between cations and anions together form a three-dimensional network.

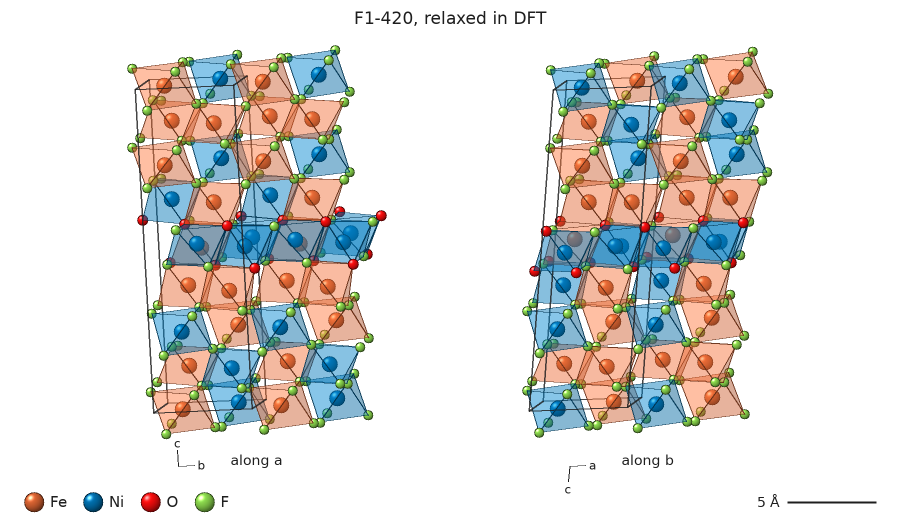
F1-420, relaxed in DFT, seen along a (left) and along b (right), with its conventional cell outlined. Polyhedra are drawn round Fe and Ni.

Volume 11.33 Å³/atom. Energy 0.0 meV/atom above DFT's lowest, where the learned potential had +4.8 above its own lowest of these.
On the final k-mesh, 5×5×2, the largest force is 0.022 eV/Å.
The gap is 0.18 eV, and the smallest direct one 0.20 eV.
The valence top lies at k = (0.000, 0.000, 0.000) in the calculated cell's axes in the down spin, and is 98% Fe d. Its inverse masses along x, y and z are 0.10, 0.25 and 0.00 per electron mass.
The conduction bottom lies at k = (0.400, 0.400, 0.000) in the calculated cell's axes in the down spin, and is 87% Ni d, 7% Fe d and 3% F p. Its inverse masses along x, y and z are 0.08, 0.14 and 0.00 per electron mass.
The net moment's size is 56.00 μB for the 50 atoms, with F 0.10 to 0.12, Ni 1.68 to 1.77, Fe 3.60 to 3.67 and O 0.28 to 0.31 in the atoms' spheres.
The relaxation and the bands in r²SCAN+rVV10 took 9892 s on 60 CPU cores (AMD EPYC), not counting earlier runs of it.
The bands nearest the valence top, in eV from it, for the up spin:
Γ: -2.18 -2.13 -2.06 -2.02 -1.87 -1.84 -1.79 -1.48 1.02 1.84 2.00 3.64 3.70 5.27 5.50 5.96
X: -2.16 -2.13 -2.10 -2.00 -1.91 -1.82 -1.78 -1.48 1.12 1.45 2.69 2.80 4.58 4.59 5.84 5.91
Y: -2.29 -2.27 -2.25 -2.20 -2.15 -2.10 -1.96 -1.62 3.25 3.35 3.74 3.81 4.01 4.08 5.08 5.12
Z: -2.30 -2.27 -2.26 -2.22 -2.14 -2.05 -1.99 -1.61 3.25 3.35 3.77 3.80 4.03 4.07 4.97 5.05
R_2: -2.31 -2.20 -2.17 -2.15 -2.10 -2.06 -1.84 -1.48 3.27 3.68 3.77 3.82 4.50 4.54 4.68 4.81
T_2: -2.29 -2.21 -2.18 -2.16 -2.09 -2.05 -1.84 -1.48 3.25 3.62 3.94 4.01 4.15 4.21 5.04 5.16
U_2: -2.29 -2.27 -2.24 -2.23 -2.15 -2.05 -1.99 -1.61 3.28 3.43 3.57 3.64 4.28 4.36 4.68 4.76
V_2: -2.28 -2.27 -2.25 -2.20 -2.16 -2.10 -1.96 -1.62 3.29 3.39 3.60 3.64 4.35 4.36 4.63 4.68
0.2 of the way from Γ to X: -2.18 -2.13 -2.06 -2.02 -1.88 -1.83 -1.79 -1.48 1.03 1.76 2.09 3.48 3.86 5.20 5.55 5.96
0.4 of the way from Γ to X: -2.18 -2.14 -2.07 -2.02 -1.89 -1.83 -1.79 -1.48 1.05 1.65 2.24 3.29 4.04 5.07 5.65 5.95
0.6 of the way from Γ to X: -2.18 -2.14 -2.08 -2.01 -1.90 -1.82 -1.79 -1.48 1.08 1.55 2.40 3.11 4.23 4.92 5.74 5.94
0.8 of the way from Γ to X: -2.17 -2.13 -2.09 -2.00 -1.90 -1.82 -1.79 -1.48 1.11 1.47 2.56 2.93 4.41 4.75 5.81 5.92
0.2 of the way from Y to Γ: -2.28 -2.26 -2.25 -2.18 -2.12 -2.07 -1.95 -1.62 2.61 3.17 3.40 4.04 4.43 4.62 4.70 4.92
0.4 of the way from Y to Γ: -2.25 -2.23 -2.20 -2.13 -2.03 -2.00 -1.92 -1.62 1.99 2.64 2.84 4.24 4.43 4.76 5.11 5.33
0.6 of the way from Y to Γ: -2.23 -2.18 -2.15 -2.06 -1.97 -1.92 -1.84 -1.59 1.48 2.22 2.40 3.91 4.06 5.37 5.58 5.75
0.8 of the way from Y to Γ: -2.19 -2.15 -2.09 -2.03 -1.91 -1.85 -1.80 -1.52 1.14 1.94 2.10 3.71 3.80 5.36 5.57 5.83
0.2 of the way from Γ to Z: -2.19 -2.15 -2.07 -2.03 -1.91 -1.86 -1.79 -1.52 1.14 1.93 2.11 3.69 3.82 5.35 5.56 5.89
0.4 of the way from Γ to Z: -2.22 -2.18 -2.12 -2.06 -1.98 -1.92 -1.84 -1.59 1.48 2.20 2.42 3.87 4.11 5.35 5.61 5.78
0.6 of the way from Γ to Z: -2.27 -2.23 -2.19 -2.12 -2.05 -1.97 -1.95 -1.62 1.99 2.63 2.87 4.17 4.50 4.75 5.12 5.36
0.8 of the way from Γ to Z: -2.29 -2.26 -2.23 -2.19 -2.12 -2.02 -1.99 -1.62 2.61 3.16 3.42 4.04 4.43 4.56 4.72 5.00
0.2 of the way from R_2 to Γ: -2.29 -2.21 -2.18 -2.15 -2.07 -2.05 -1.83 -1.48 2.75 3.12 3.83 4.22 4.31 4.51 5.11 5.17
0.4 of the way from R_2 to Γ: -2.21 -2.20 -2.16 -2.14 -2.05 -2.00 -1.82 -1.48 2.09 2.55 3.18 3.95 4.79 4.86 5.23 5.44
0.6 of the way from R_2 to Γ: -2.19 -2.16 -2.14 -2.06 -2.00 -1.92 -1.81 -1.48 1.54 2.13 2.61 3.70 4.32 5.26 5.46 5.87
0.8 of the way from R_2 to Γ: -2.19 -2.14 -2.09 -2.03 -1.90 -1.86 -1.79 -1.48 1.16 1.89 2.18 3.60 3.92 5.28 5.59 5.83
0.2 of the way from Γ to T_2: -2.19 -2.13 -2.09 -2.03 -1.91 -1.86 -1.79 -1.48 1.15 1.96 2.11 3.72 3.80 5.35 5.52 5.84
0.4 of the way from Γ to T_2: -2.20 -2.16 -2.13 -2.06 -2.00 -1.92 -1.81 -1.48 1.52 2.28 2.43 3.95 4.07 5.32 5.52 5.82
0.6 of the way from Γ to T_2: -2.22 -2.20 -2.16 -2.14 -2.05 -2.00 -1.82 -1.48 2.06 2.75 2.91 4.31 4.45 4.83 5.29 5.46
0.8 of the way from Γ to T_2: -2.29 -2.21 -2.17 -2.15 -2.07 -2.05 -1.83 -1.48 2.71 3.33 3.50 4.20 4.63 4.73 4.80 4.95
0.2 of the way from U_2 to Γ: -2.28 -2.26 -2.22 -2.21 -2.12 -2.02 -1.98 -1.62 2.65 3.00 3.65 4.06 4.30 4.32 4.98 5.14
0.4 of the way from U_2 to Γ: -2.25 -2.23 -2.18 -2.14 -2.04 -1.97 -1.95 -1.62 2.02 2.49 3.04 3.97 4.68 4.78 5.04 5.59
0.6 of the way from U_2 to Γ: -2.22 -2.17 -2.13 -2.06 -1.99 -1.92 -1.84 -1.59 1.49 2.12 2.52 3.73 4.24 5.32 5.55 5.73
0.8 of the way from U_2 to Γ: -2.19 -2.15 -2.08 -2.02 -1.91 -1.86 -1.80 -1.52 1.14 1.90 2.15 3.62 3.88 5.31 5.61 5.88
0.2 of the way from Γ to V_2: -2.19 -2.14 -2.10 -2.03 -1.91 -1.85 -1.80 -1.52 1.14 1.89 2.16 3.60 3.91 5.31 5.60 5.83
0.4 of the way from Γ to V_2: -2.23 -2.17 -2.16 -2.06 -1.98 -1.91 -1.84 -1.59 1.49 2.10 2.54 3.69 4.29 5.35 5.46 5.76
0.6 of the way from Γ to V_2: -2.26 -2.24 -2.20 -2.13 -2.04 -2.00 -1.92 -1.62 2.02 2.48 3.07 3.91 4.75 4.79 5.03 5.54
0.8 of the way from Γ to V_2: -2.29 -2.25 -2.25 -2.18 -2.13 -2.07 -1.95 -1.62 2.65 2.99 3.69 4.04 4.24 4.33 5.03 5.10
The bands nearest the valence top, in eV from it, for the down spin:
Γ: -0.55 -0.38 -0.37 -0.36 -0.35 -0.34 -0.28 0.00 0.18 0.25 0.48 0.49 0.57 0.63 0.66 0.66
X: -0.55 -0.38 -0.37 -0.36 -0.35 -0.34 -0.28 0.00 0.18 0.25 0.47 0.49 0.57 0.62 0.65 0.67
Y: -0.37 -0.35 -0.34 -0.33 -0.32 -0.31 -0.26 -0.24 0.20 0.24 0.46 0.50 0.55 0.57 0.62 0.64
Z: -0.36 -0.35 -0.35 -0.34 -0.32 -0.30 -0.26 -0.24 0.19 0.33 0.36 0.49 0.53 0.58 0.61 0.64
R_2: -0.55 -0.40 -0.39 -0.38 -0.36 -0.33 -0.29 -0.01 0.19 0.33 0.43 0.48 0.48 0.61 0.62 0.70
T_2: -0.55 -0.40 -0.39 -0.37 -0.36 -0.33 -0.29 -0.01 0.19 0.33 0.43 0.48 0.48 0.61 0.62 0.70
U_2: -0.36 -0.36 -0.34 -0.34 -0.32 -0.30 -0.26 -0.24 0.19 0.33 0.36 0.49 0.53 0.58 0.60 0.66
V_2: -0.37 -0.35 -0.34 -0.33 -0.32 -0.31 -0.26 -0.24 0.20 0.24 0.46 0.50 0.55 0.58 0.62 0.63
0.2 of the way from Γ to X: -0.55 -0.38 -0.37 -0.36 -0.35 -0.34 -0.28 0.00 0.18 0.25 0.48 0.49 0.57 0.63 0.66 0.66
0.4 of the way from Γ to X: -0.55 -0.38 -0.37 -0.36 -0.35 -0.34 -0.28 0.00 0.18 0.25 0.48 0.49 0.57 0.63 0.65 0.66
0.6 of the way from Γ to X: -0.55 -0.38 -0.37 -0.36 -0.35 -0.34 -0.28 0.00 0.18 0.25 0.48 0.49 0.57 0.62 0.65 0.67
0.8 of the way from Γ to X: -0.55 -0.38 -0.37 -0.36 -0.35 -0.34 -0.28 0.00 0.18 0.25 0.47 0.49 0.57 0.62 0.65 0.67
0.2 of the way from Y to Γ: -0.38 -0.36 -0.34 -0.33 -0.32 -0.32 -0.30 -0.18 0.19 0.25 0.46 0.52 0.55 0.57 0.62 0.64
0.4 of the way from Y to Γ: -0.43 -0.37 -0.35 -0.34 -0.33 -0.32 -0.31 -0.11 0.18 0.25 0.48 0.51 0.56 0.59 0.62 0.64
0.6 of the way from Y to Γ: -0.49 -0.37 -0.36 -0.35 -0.34 -0.33 -0.29 -0.05 0.17 0.25 0.49 0.50 0.55 0.62 0.63 0.65
0.8 of the way from Y to Γ: -0.53 -0.38 -0.37 -0.36 -0.34 -0.33 -0.28 -0.01 0.17 0.25 0.48 0.49 0.56 0.63 0.65 0.66
0.2 of the way from Γ to Z: -0.53 -0.38 -0.37 -0.36 -0.34 -0.34 -0.28 -0.01 0.17 0.25 0.47 0.49 0.57 0.62 0.65 0.66
0.4 of the way from Γ to Z: -0.49 -0.37 -0.36 -0.35 -0.34 -0.33 -0.29 -0.05 0.17 0.26 0.46 0.49 0.56 0.60 0.63 0.66
0.6 of the way from Γ to Z: -0.43 -0.36 -0.35 -0.34 -0.34 -0.32 -0.30 -0.11 0.18 0.27 0.44 0.49 0.55 0.59 0.62 0.65
0.8 of the way from Γ to Z: -0.38 -0.36 -0.35 -0.34 -0.32 -0.31 -0.30 -0.18 0.19 0.30 0.40 0.49 0.54 0.58 0.62 0.64
0.2 of the way from R_2 to Γ: -0.55 -0.39 -0.39 -0.38 -0.36 -0.33 -0.29 -0.01 0.19 0.31 0.44 0.49 0.51 0.58 0.64 0.70
0.4 of the way from R_2 to Γ: -0.55 -0.39 -0.38 -0.37 -0.36 -0.33 -0.29 0.00 0.18 0.27 0.46 0.51 0.54 0.57 0.65 0.69
0.6 of the way from R_2 to Γ: -0.55 -0.39 -0.38 -0.37 -0.35 -0.33 -0.28 0.00 0.18 0.25 0.47 0.51 0.55 0.59 0.65 0.68
0.8 of the way from R_2 to Γ: -0.55 -0.39 -0.37 -0.36 -0.35 -0.33 -0.28 0.00 0.18 0.24 0.48 0.49 0.57 0.62 0.65 0.67
0.2 of the way from Γ to T_2: -0.55 -0.39 -0.37 -0.36 -0.35 -0.34 -0.28 0.00 0.18 0.24 0.48 0.49 0.57 0.62 0.65 0.67
0.4 of the way from Γ to T_2: -0.55 -0.38 -0.38 -0.37 -0.35 -0.33 -0.28 0.00 0.18 0.25 0.47 0.51 0.55 0.59 0.65 0.69
0.6 of the way from Γ to T_2: -0.55 -0.39 -0.38 -0.38 -0.35 -0.33 -0.29 0.00 0.18 0.27 0.46 0.51 0.54 0.56 0.65 0.69
0.8 of the way from Γ to T_2: -0.55 -0.39 -0.39 -0.37 -0.36 -0.33 -0.29 -0.01 0.19 0.31 0.44 0.49 0.51 0.58 0.64 0.69
0.2 of the way from U_2 to Γ: -0.38 -0.36 -0.34 -0.34 -0.32 -0.31 -0.30 -0.18 0.19 0.30 0.40 0.48 0.54 0.58 0.61 0.65
0.4 of the way from U_2 to Γ: -0.43 -0.37 -0.35 -0.34 -0.34 -0.32 -0.30 -0.11 0.18 0.27 0.44 0.49 0.55 0.59 0.62 0.65
0.6 of the way from U_2 to Γ: -0.49 -0.37 -0.36 -0.35 -0.34 -0.33 -0.29 -0.05 0.17 0.26 0.46 0.49 0.56 0.60 0.64 0.66
0.8 of the way from U_2 to Γ: -0.53 -0.38 -0.37 -0.36 -0.34 -0.34 -0.28 -0.01 0.17 0.25 0.47 0.49 0.57 0.62 0.65 0.66
0.2 of the way from Γ to V_2: -0.53 -0.38 -0.37 -0.36 -0.34 -0.33 -0.28 -0.01 0.17 0.25 0.48 0.49 0.56 0.63 0.65 0.66
0.4 of the way from Γ to V_2: -0.49 -0.37 -0.36 -0.35 -0.34 -0.33 -0.29 -0.05 0.17 0.25 0.49 0.50 0.55 0.62 0.64 0.65
0.6 of the way from Γ to V_2: -0.43 -0.36 -0.35 -0.34 -0.33 -0.32 -0.31 -0.11 0.18 0.25 0.48 0.51 0.56 0.59 0.62 0.65
0.8 of the way from Γ to V_2: -0.38 -0.35 -0.35 -0.33 -0.32 -0.31 -0.30 -0.18 0.19 0.25 0.46 0.51 0.55 0.58 0.61 0.64
The density of states per eV and atom, smeared by 0.1 eV, against the energy in eV from the valence top. An orbital's share counts only what lies in the atoms' spheres. Energies with no states are left out. Columns: total, F p, Ni d, Fe d, O p, up, down.
-8.0: 1.17 0.71 0.07 0.07 0.04 0.64 0.53
-7.8: 1.10 0.69 0.06 0.06 0.03 0.63 0.47
-7.6: 1.05 0.68 0.05 0.05 0.03 0.62 0.43
-7.4: 1.16 0.78 0.05 0.05 0.03 0.56 0.60
-7.2: 1.26 0.85 0.06 0.05 0.04 0.45 0.81
-7.0: 1.20 0.81 0.05 0.05 0.05 0.39 0.82
-6.8: 1.03 0.66 0.05 0.05 0.07 0.44 0.59
-6.6: 0.93 0.59 0.05 0.05 0.06 0.53 0.40
-6.4: 0.98 0.63 0.05 0.04 0.07 0.57 0.40
-6.2: 1.10 0.74 0.04 0.04 0.07 0.53 0.57
-6.0: 1.09 0.74 0.04 0.03 0.08 0.45 0.63
-5.8: 0.73 0.51 0.03 0.02 0.05 0.23 0.51
-5.6: 0.36 0.21 0.02 0.01 0.05 0.05 0.31
-5.4: 0.20 0.05 0.02 0.01 0.07 0.00 0.19
-5.2: 0.21 0.03 0.02 0.01 0.10 0.00 0.21
-5.0: 0.21 0.03 0.03 0.03 0.08 0.04 0.17
-4.8: 0.29 0.02 0.07 0.10 0.05 0.18 0.11
-4.6: 0.37 0.03 0.14 0.16 0.01 0.36 0.01
-4.4: 0.73 0.05 0.26 0.36 0.00 0.73 0.00
-4.2: 0.93 0.07 0.37 0.42 0.00 0.93 0.00
-4.0: 1.00 0.09 0.51 0.34 0.01 1.00 0.00
-3.8: 1.03 0.11 0.57 0.28 0.01 1.03 0.00
-3.6: 0.91 0.12 0.53 0.20 0.01 0.89 0.02
-3.4: 0.54 0.06 0.29 0.14 0.01 0.47 0.07
-3.2: 0.56 0.04 0.26 0.19 0.02 0.36 0.20
-3.0: 1.19 0.08 0.75 0.24 0.04 0.44 0.75
-2.8: 1.26 0.10 0.73 0.30 0.04 0.49 0.77
-2.6: 0.99 0.09 0.37 0.42 0.04 0.61 0.39
-2.4: 0.78 0.09 0.18 0.40 0.05 0.62 0.16
-2.2: 0.48 0.08 0.08 0.26 0.04 0.44 0.04
-2.0: 0.21 0.03 0.03 0.11 0.03 0.21 0.00
-1.8: 0.08 0.01 0.01 0.04 0.02 0.08 0.00
-1.6: 0.08 0.00 0.00 0.04 0.02 0.07 0.00
-1.4: 0.07 0.00 0.00 0.05 0.01 0.02 0.05
-1.2: 0.04 0.00 0.00 0.03 0.00 0.00 0.04
-0.8: 0.01 0.00 0.00 0.00 0.00 0.00 0.01
-0.6: 0.13 0.00 0.01 0.10 0.00 0.00 0.13
-0.4: 0.47 0.01 0.02 0.39 0.00 0.00 0.47
-0.2: 0.24 0.01 0.01 0.20 0.00 0.00 0.24
0.0: 0.07 0.00 0.02 0.05 0.00 0.00 0.07
0.2: 0.14 0.00 0.11 0.01 0.00 0.00 0.14
0.4: 0.22 0.01 0.15 0.04 0.00 0.00 0.22
0.6: 0.49 0.02 0.29 0.13 0.01 0.00 0.49
0.8: 0.59 0.02 0.29 0.22 0.01 0.00 0.59
1.0: 0.67 0.03 0.19 0.38 0.01 0.00 0.67
1.2: 0.81 0.03 0.15 0.53 0.01 0.00 0.81
1.4: 0.60 0.03 0.08 0.42 0.01 0.01 0.59
1.6: 0.17 0.01 0.01 0.12 0.00 0.02 0.16
1.8: 0.24 0.01 0.01 0.18 0.00 0.01 0.23
2.0: 0.29 0.02 0.01 0.22 0.00 0.01 0.29
2.2: 0.31 0.02 0.01 0.22 0.01 0.02 0.29
2.4: 0.27 0.02 0.01 0.18 0.01 0.03 0.25
2.6: 0.12 0.01 0.00 0.06 0.01 0.03 0.09
2.8: 0.08 0.01 0.00 0.03 0.00 0.02 0.06
3.0: 0.20 0.01 0.00 0.12 0.00 0.03 0.17
3.2: 0.44 0.03 0.00 0.33 0.01 0.03 0.42
3.4: 0.26 0.02 0.00 0.18 0.00 0.03 0.23
3.6: 0.08 0.01 0.00 0.02 0.00 0.04 0.04
3.8: 0.08 0.01 0.00 0.01 0.00 0.05 0.03
4.0: 0.09 0.01 0.00 0.00 0.00 0.06 0.03
4.2: 0.08 0.01 0.00 0.00 0.00 0.05 0.03
4.4: 0.09 0.01 0.00 0.00 0.00 0.04 0.05
4.6: 0.10 0.01 0.00 0.00 0.00 0.05 0.05
4.8: 0.13 0.02 0.00 0.00 0.01 0.07 0.06
5.0: 0.13 0.02 0.00 0.00 0.01 0.08 0.05
5.2: 0.12 0.02 0.00 0.00 0.00 0.08 0.04
5.4: 0.15 0.02 0.00 0.00 0.01 0.10 0.05
5.6: 0.17 0.02 0.00 0.00 0.01 0.09 0.08
5.8: 0.16 0.02 0.00 0.00 0.01 0.08 0.08
6.0: 0.17 0.02 0.00 0.00 0.01 0.09 0.08
6.2: 0.21 0.03 0.00 0.00 0.01 0.11 0.10
6.4: 0.20 0.03 0.00 0.00 0.01 0.11 0.09
6.6: 0.23 0.03 0.00 0.00 0.01 0.13 0.09
6.8: 0.26 0.03 0.00 0.00 0.01 0.15 0.11
7.0: 0.25 0.03 0.00 0.00 0.01 0.14 0.12
7.2: 0.24 0.03 0.00 0.00 0.01 0.13 0.11
7.4: 0.28 0.04 0.00 0.00 0.01 0.14 0.14
7.6: 0.29 0.04 0.00 0.00 0.01 0.15 0.14
7.8: 0.26 0.03 0.00 0.00 0.01 0.14 0.12
8.0: 0.29 0.04 0.00 0.00 0.01 0.15 0.14
8.2: 0.30 0.04 0.00 0.00 0.01 0.16 0.14
8.4: 0.28 0.04 0.00 0.00 0.01 0.14 0.14
8.6: 0.26 0.03 0.00 0.00 0.01 0.12 0.15
8.8: 0.29 0.04 0.00 0.00 0.01 0.13 0.15
9.0: 0.28 0.04 0.00 0.00 0.01 0.13 0.15
9.2: 0.24 0.03 0.00 0.00 0.01 0.10 0.14
9.4: 0.24 0.03 0.00 0.00 0.01 0.11 0.12
9.6: 0.29 0.04 0.00 0.00 0.01 0.15 0.13
9.8: 0.31 0.04 0.00 0.01 0.01 0.19 0.12
10.0: 0.31 0.05 0.00 0.01 0.01 0.20 0.12
10.2: 0.34 0.05 0.00 0.01 0.01 0.20 0.14
10.4: 0.36 0.05 0.00 0.01 0.01 0.19 0.17
10.6: 0.43 0.06 0.00 0.01 0.01 0.21 0.21
10.8: 0.43 0.06 0.00 0.01 0.01 0.23 0.20
11.0: 0.45 0.06 0.01 0.01 0.01 0.24 0.21
11.2: 0.43 0.05 0.01 0.01 0.01 0.21 0.22
11.4: 0.47 0.05 0.01 0.01 0.01 0.24 0.23
11.6: 0.47 0.05 0.01 0.01 0.01 0.23 0.24
11.8: 0.42 0.04 0.01 0.01 0.01 0.20 0.22
12.0: 0.43 0.04 0.01 0.01 0.01 0.20 0.23
12.2: 0.44 0.04 0.01 0.01 0.01 0.20 0.24
12.4: 0.39 0.03 0.01 0.01 0.01 0.18 0.21
12.6: 0.38 0.03 0.01 0.01 0.01 0.17 0.21
12.8: 0.36 0.03 0.01 0.01 0.01 0.17 0.19
13.0: 0.32 0.02 0.01 0.01 0.00 0.16 0.16
13.2: 0.34 0.03 0.01 0.01 0.00 0.18 0.16

